# The search for the structures of TlPPo3

The nominal charges in TlPPo3 are Tl +1, P +5 and Po -2. A search relaxed 13583 starts, in cells of up to 60 atoms, and found 1129 distinct states, numbered from the lowest. These energies come from the open learned potential PET-MAD (pet-mad-s v1.6.0), an open potential that learned r²SCAN, not from DFT, and are for static structures at zero pressure. They are in meV per atom above the lowest state. A structure is given by its space group, its conventional cell in Å and degrees, and one atom of each site, with its Wyckoff position and fractional coordinates. Wave vectors and meshes refer to the primitive cell that was calculated, which isn't always the one printed. An atom's neighbours are those within 1.2 times the distance of its nearest, with each distance scaled by the two atoms' covalent radii, and any within the sum of those radii.

## The course of the search

Of the states, 24 lie within 5 meV/atom of the lowest, 67 within 10, 238 within 25, 678 within 50 and 978 within 100. After the first search, 3 more lineages each began from starts of their own, and then all were merged. Before the merger the first search ended at +17.1 meV/atom, and the others at +1.4, +21.8 and +24.1. No start reached the lowest state directly: it came from changing or reordering another, so a lower state may well exist. Within 50 meV/atom of it, starts reached 678 states, 400 of them only once and 48 twice. By the Chao1 estimate about 1629 more in that range were missed.

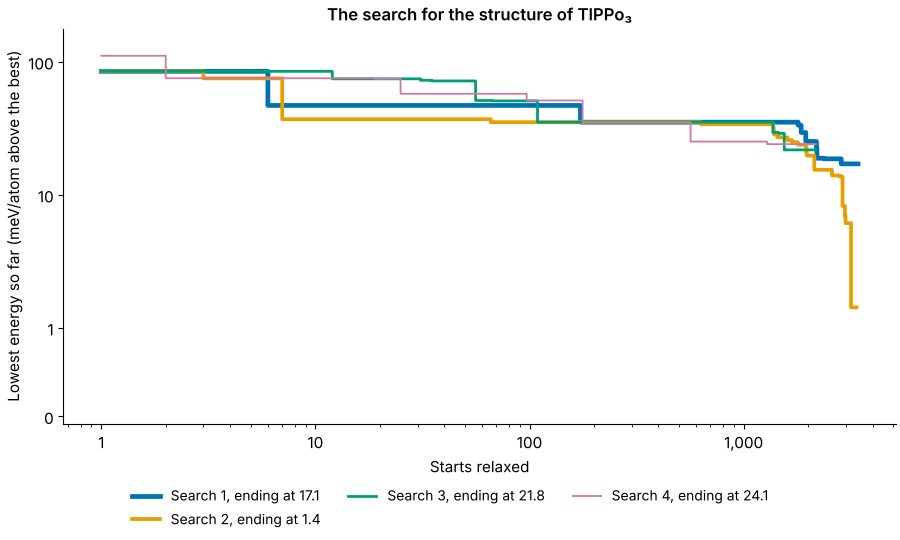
The lowest energy against the number of starts in 4 independent searches, which ended at 17.1, 1.4, 21.8 and 24.1 meV/atom above the lowest state. They were then merged, and 2,310 more starts, not shown, lowered it by 1.4 meV/atom. The energy axis is linear up to 1 meV/atom and logarithmic above.

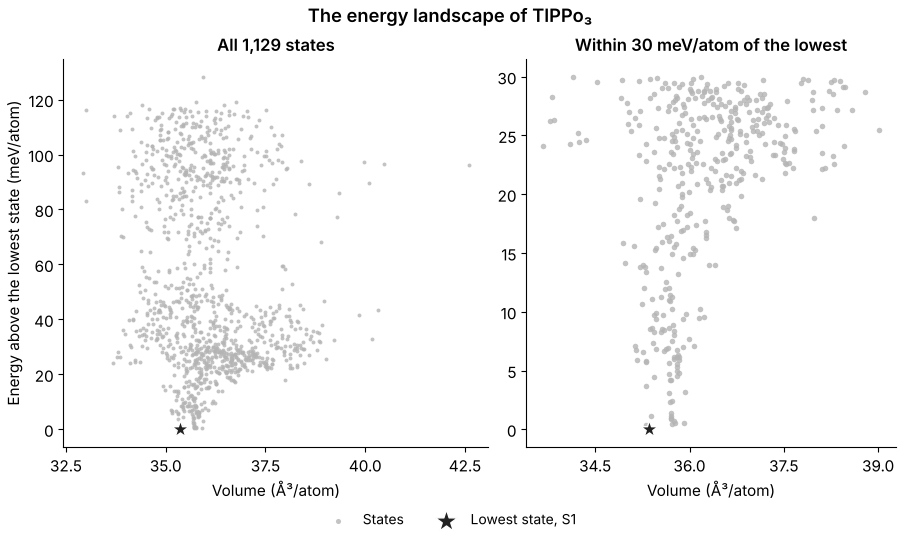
The energy and volume of the 1,129 states that the search relaxed fully, of which 397 lie within 30 meV/atom of the lowest. The lowest, S1, has space group P1 and 35.35 Å³/atom. Only the lower starts were followed to the end, so high states are under-counted.

## The low-lying structures

S1, with 40 atoms in the cell that was calculated:
P1; a 6.560, b 13.484, c 16.588, α 93.2, β 98.2, γ 102.2
Tl 0.521 0.558 0.855
Tl 0.177 0.024 0.939
Tl 0.460 0.135 0.637
Tl 0.262 0.111 0.150
Tl 0.543 0.618 0.638
Tl 0.468 0.587 0.259
Tl 0.597 0.066 0.831
Tl 0.748 0.088 0.265
Po 0.166 0.340 0.445
Po 0.780 0.597 0.458
Po 0.637 0.345 0.253
Po 0.869 0.800 0.848
Po 0.735 0.389 0.665
Po 0.760 0.565 0.055
Po 0.894 0.846 0.442
Po 0.543 0.093 0.444
Po 0.793 0.835 0.252
Po 0.763 0.337 0.843
Po 0.874 0.867 0.669
Po 0.028 0.085 0.742
Po 0.670 0.353 0.445
Po 0.276 0.601 0.447
Po 0.131 0.335 0.252
Po 0.369 0.805 0.841
Po 0.228 0.377 0.662
Po 0.255 0.566 0.043
Po 0.394 0.847 0.442
Po 0.050 0.101 0.455
Po 0.291 0.840 0.245
Po 0.250 0.313 0.841
Po 0.368 0.855 0.662
Po 0.750 0.069 0.045
P 0.621 0.356 0.081
P 0.882 0.767 0.020
P 0.691 0.856 0.079
P 0.812 0.273 0.016
P 0.123 0.358 0.079
P 0.381 0.770 0.016
P 0.193 0.858 0.077
P 0.312 0.269 0.019
Tl has 5 to 8 Po at 3.34–4.14 Å (uncounted ones from 4.09); P has 1 or 2 Po at 2.77–3.04 Å; P–P contacts of 2.18–2.20 Å; Po–Po contacts of 3.02–3.21 Å.
Volume 35.35 Å³/atom. Energy 0.0 meV/atom.
By those neighbours, the Tl polyhedra share corners, edges and faces with one another and form a three-dimensional network; the P polyhedra share corners with one another and form isolated groups. All the bonds between cations and anions together form isolated groups and a three-dimensional network.

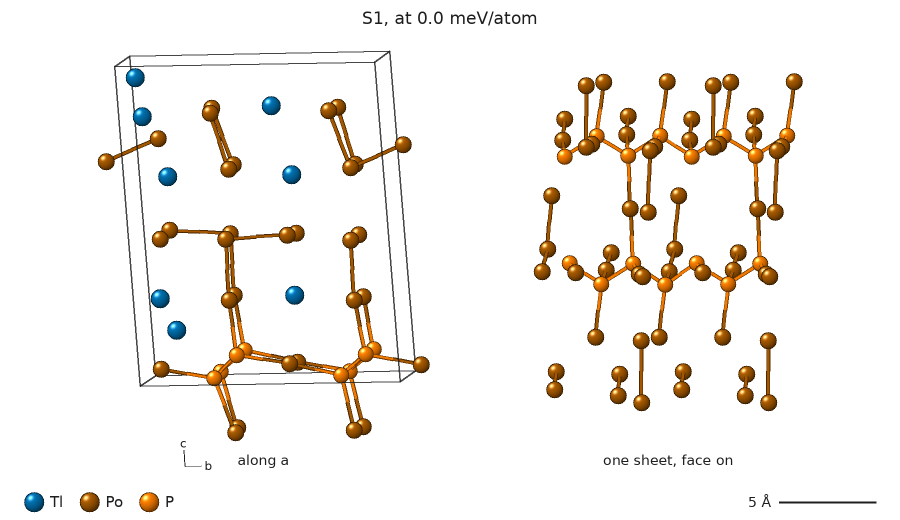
S1, at 0.0 meV/atom, seen along a (left) and as one sheet, face on (right), with its conventional cell outlined. The bonds of Tl are left out.

S2, with 40 atoms in the cell that was calculated:
P1; a 6.560, b 13.558, c 16.462, α 95.5, β 93.0, γ 103.1
Tl 0.271 0.053 0.853
Tl 0.928 0.520 0.942
Tl 0.259 0.112 0.640
Tl 0.963 0.615 0.152
Tl 0.411 0.624 0.632
Tl 0.421 0.587 0.264
Tl 0.380 0.559 0.830
Tl 0.694 0.095 0.261
Po 0.052 0.362 0.443
Po 0.673 0.609 0.453
Po 0.473 0.334 0.251
Po 0.633 0.294 0.846
Po 0.676 0.357 0.669
Po 0.481 0.065 0.051
Po 0.826 0.861 0.447
Po 0.453 0.113 0.451
Po 0.822 0.842 0.248
Po 0.484 0.829 0.839
Po 0.940 0.866 0.661
Po 0.852 0.579 0.744
Po 0.548 0.353 0.443
Po 0.166 0.610 0.443
Po 0.980 0.350 0.248
Po 0.137 0.300 0.843
Po 0.174 0.354 0.664
Po 0.981 0.066 0.048
Po 0.323 0.855 0.445
Po 0.949 0.102 0.458
Po 0.326 0.847 0.251
Po 0.973 0.808 0.836
Po 0.447 0.880 0.663
Po 0.473 0.570 0.045
P 0.337 0.855 0.080
P 0.611 0.267 0.020
P 0.410 0.356 0.080
P 0.540 0.771 0.015
P 0.840 0.857 0.079
P 0.110 0.268 0.017
P 0.912 0.358 0.077
P 0.037 0.766 0.020
Tl has 5 to 8 Po at 3.40–4.10 Å (uncounted ones from 4.12); P has 1 or 2 Po at 2.75–3.16 Å; P–P contacts of 2.18–2.20 Å; Po–Po contacts of 3.05–3.23 Å.
Volume 35.38 Å³/atom. Energy +0.1 meV/atom.
By those neighbours, the Tl polyhedra share corners, edges and faces with one another and form a three-dimensional network; the P polyhedra share corners with one another and form isolated groups. All the bonds between cations and anions together form isolated groups and a three-dimensional network.

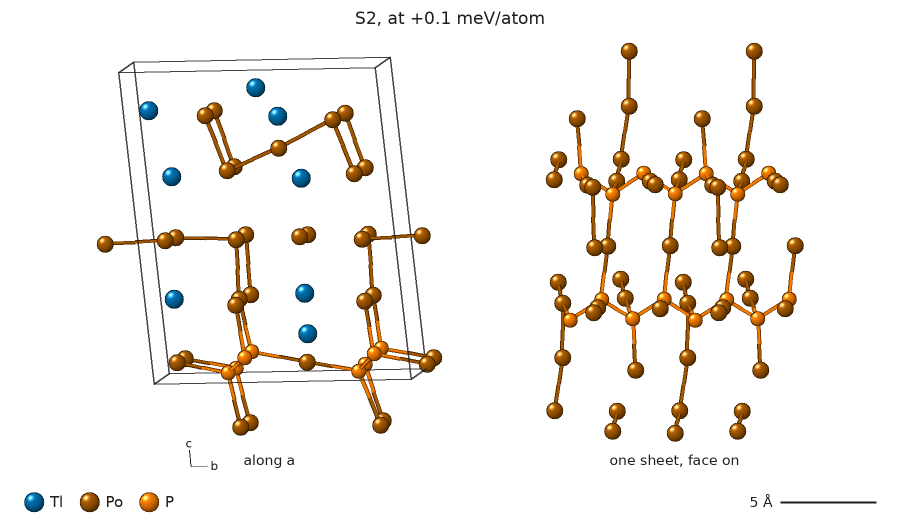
S2, at +0.1 meV/atom, seen along a (left) and as one sheet, face on (right), with its conventional cell outlined. The bonds of Tl are left out.

S3, with 40 atoms in the cell that was calculated:
P1; a 6.564, b 13.493, c 16.568, α 93.4, β 98.5, γ 102.2
Tl 0.549 0.619 0.652
Tl 0.175 0.023 0.947
Tl 0.451 0.132 0.643
Tl 0.259 0.111 0.157
Tl 0.077 0.560 0.832
Tl 0.481 0.588 0.265
Tl 0.598 0.064 0.838
Tl 0.748 0.089 0.272
Po 0.172 0.344 0.451
Po 0.789 0.600 0.466
Po 0.638 0.345 0.260
Po 0.870 0.797 0.855
Po 0.722 0.383 0.671
Po 0.747 0.563 0.059
Po 0.901 0.849 0.449
Po 0.549 0.096 0.451
Po 0.796 0.837 0.259
Po 0.751 0.329 0.851
Po 0.883 0.873 0.677
Po 0.034 0.090 0.752
Po 0.677 0.355 0.452
Po 0.288 0.603 0.456
Po 0.133 0.336 0.259
Po 0.376 0.809 0.849
Po 0.222 0.385 0.672
Po 0.244 0.564 0.050
Po 0.402 0.849 0.449
Po 0.056 0.104 0.462
Po 0.293 0.841 0.251
Po 0.250 0.322 0.850
Po 0.375 0.857 0.669
Po 0.745 0.064 0.052
P 0.617 0.356 0.086
P 0.875 0.765 0.025
P 0.686 0.855 0.084
P 0.807 0.272 0.022
P 0.119 0.358 0.085
P 0.375 0.769 0.022
P 0.186 0.857 0.083
P 0.307 0.270 0.025
Tl has 5 to 8 Po at 3.34–4.09 Å (uncounted ones from 4.04); P has 1 or 2 Po at 2.79–3.01 Å; P–P contacts of 2.19–2.20 Å; Po–Po contacts of 3.02–3.21 Å.
Volume 35.31 Å³/atom. Energy +0.3 meV/atom.
By those neighbours, the Tl polyhedra share corners, edges and faces with one another and form a three-dimensional network; the P polyhedra share corners with one another and form isolated groups. All the bonds between cations and anions together form isolated groups and a three-dimensional network.

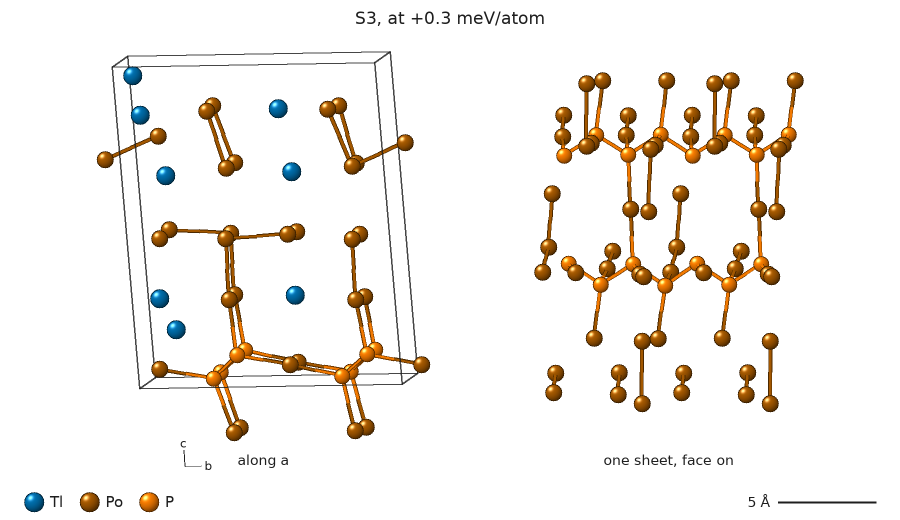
S3, at +0.3 meV/atom, seen along a (left) and as one sheet, face on (right), with its conventional cell outlined. The bonds of Tl are left out.

S4, with 40 atoms in the cell that was calculated:
P1; a 6.597, b 13.088, c 16.635, α 90.2, β 95.9, γ 90.2
Tl 0.713 0.428 0.857
Tl 0.505 0.430 0.264
Tl 0.112 0.911 0.650
Tl 0.977 0.929 0.132
Tl 0.102 0.431 0.640
Tl 0.610 0.950 0.648
Tl 0.413 0.928 0.846
Tl 0.512 0.930 0.264
Po 0.305 0.682 0.443
Po 0.806 0.431 0.454
Po 0.758 0.678 0.252
Po 0.921 0.168 0.851
Po 0.865 0.676 0.662
Po 0.712 0.430 0.062
Po 0.807 0.182 0.444
Po 0.308 0.932 0.452
Po 0.259 0.181 0.251
Po 0.413 0.664 0.845
Po 0.872 0.183 0.662
Po 0.913 0.929 0.846
Po 0.806 0.681 0.444
Po 0.305 0.431 0.453
Po 0.257 0.678 0.251
Po 0.418 0.192 0.846
Po 0.369 0.671 0.661
Po 0.205 0.430 0.061
Po 0.306 0.182 0.444
Po 0.811 0.932 0.455
Po 0.759 0.182 0.252
Po 0.915 0.690 0.851
Po 0.373 0.190 0.662
Po 0.455 0.930 0.043
P 0.718 0.644 0.083
P 0.213 0.216 0.083
P 0.450 0.140 0.022
P 0.449 0.718 0.021
P 0.211 0.643 0.082
P 0.720 0.215 0.083
P 0.952 0.128 0.027
P 0.951 0.730 0.027
Tl has 5 to 8 Po at 3.25–4.20 Å; P has 1 or 2 Po at 2.78–2.99 Å; P–P contacts of 2.19–2.20 Å; Po–Po contacts of 3.05–3.19 Å.
Volume 35.72 Å³/atom. Energy +0.4 meV/atom.
By those neighbours, the Tl polyhedra share corners, edges and faces with one another and form a three-dimensional network; the P polyhedra share corners with one another and form isolated groups. All the bonds between cations and anions together form isolated groups and a three-dimensional network.

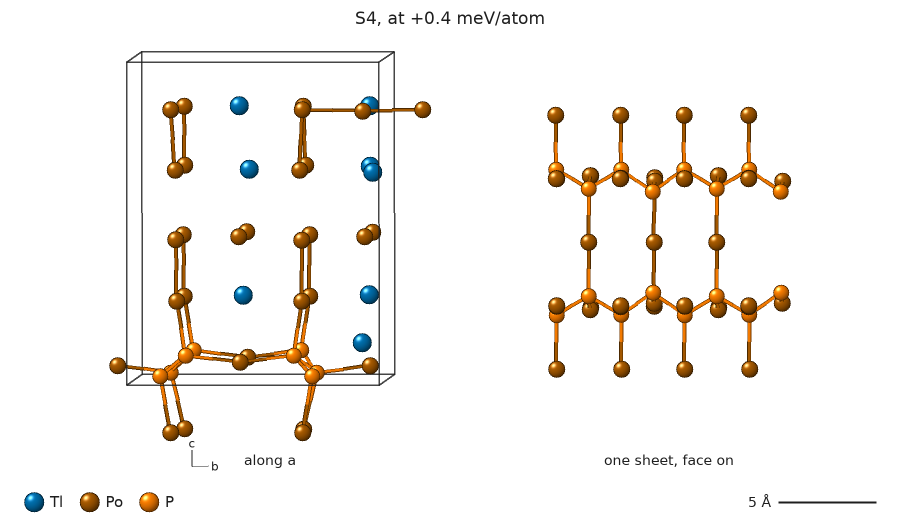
S4, at +0.4 meV/atom, seen along a (left) and as one sheet, face on (right), with its conventional cell outlined. The bonds of Tl are left out.

S5, with 40 atoms in the cell that was calculated:
P1; a 6.595, b 13.096, c 16.635, α 89.8, β 84.7, γ 89.7
Tl 0.270 0.571 0.856
Tl 0.407 0.569 0.259
Tl 0.306 0.091 0.647
Tl 0.434 0.070 0.127
Tl 0.317 0.568 0.630
Tl 0.808 0.046 0.645
Tl 0.005 0.070 0.843
Tl 0.899 0.069 0.261
Po 0.110 0.319 0.440
Po 0.109 0.569 0.448
Po 0.653 0.320 0.248
Po 0.002 0.806 0.843
Po 0.555 0.322 0.658
Po 0.196 0.571 0.060
Po 0.109 0.818 0.441
Po 0.107 0.069 0.448
Po 0.653 0.817 0.250
Po 0.006 0.333 0.841
Po 0.051 0.808 0.659
Po 0.506 0.069 0.843
Po 0.609 0.319 0.440
Po 0.610 0.569 0.448
Po 0.153 0.321 0.248
Po 0.501 0.829 0.848
Po 0.052 0.329 0.657
Po 0.693 0.571 0.059
Po 0.609 0.818 0.441
Po 0.605 0.069 0.451
Po 0.153 0.816 0.250
Po 0.506 0.308 0.846
Po 0.550 0.814 0.659
Po 0.952 0.071 0.040
P 0.688 0.357 0.079
P 0.689 0.783 0.080
P 0.455 0.871 0.024
P 0.957 0.281 0.018
P 0.195 0.356 0.079
P 0.195 0.785 0.081
P 0.956 0.860 0.019
P 0.456 0.269 0.023
Tl has 5 to 8 Po at 3.26–4.24 Å; P has 1 or 2 Po at 2.77–3.00 Å; P–P contacts of 2.19–2.20 Å; Po–Po contacts of 3.06–3.18 Å.
Volume 35.77 Å³/atom. Energy +0.5 meV/atom.
By those neighbours, the Tl polyhedra share corners, edges and faces with one another and form a three-dimensional network; the P polyhedra share corners with one another and form isolated groups. All the bonds between cations and anions together form isolated groups and a three-dimensional network.

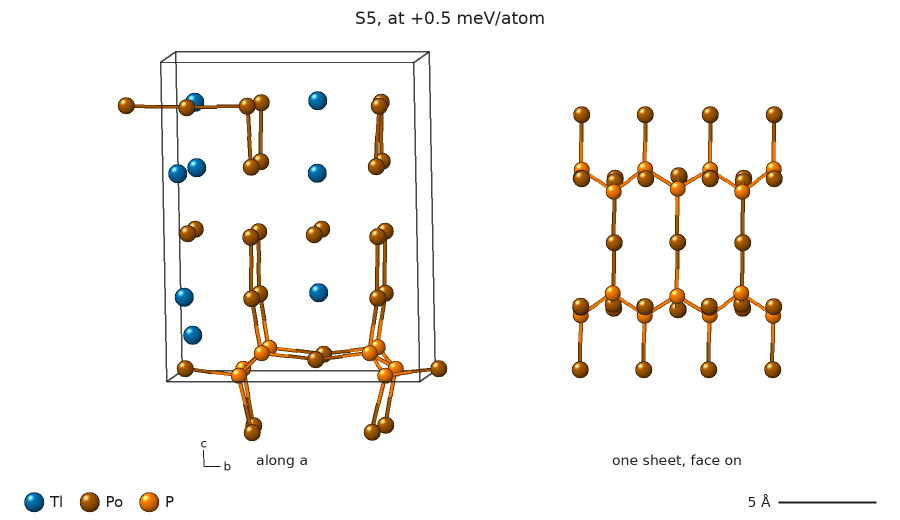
S5, at +0.5 meV/atom, seen along a (left) and as one sheet, face on (right), with its conventional cell outlined. The bonds of Tl are left out.

S6, with 40 atoms in the cell that was calculated:
P1; a 6.611, b 13.132, c 16.620, α 89.9, β 84.5, γ 89.8
Tl 0.108 0.573 0.357
Tl 0.507 0.571 0.742
Tl 0.610 0.074 0.348
Tl 0.478 0.068 0.870
Tl 0.608 0.573 0.357
Tl 0.109 0.073 0.348
Tl 0.909 0.069 0.151
Tl 0.011 0.072 0.735
Po 0.804 0.321 0.554
Po 0.807 0.573 0.543
Po 0.257 0.321 0.745
Po 0.907 0.811 0.151
Po 0.364 0.322 0.335
Po 0.707 0.571 0.936
Po 0.803 0.825 0.556
Po 0.806 0.073 0.546
Po 0.257 0.820 0.746
Po 0.908 0.328 0.149
Po 0.863 0.819 0.337
Po 0.409 0.070 0.150
Po 0.304 0.321 0.554
Po 0.307 0.573 0.543
Po 0.758 0.321 0.746
Po 0.408 0.832 0.146
Po 0.864 0.325 0.335
Po 0.212 0.571 0.936
Po 0.303 0.825 0.556
Po 0.308 0.073 0.544
Po 0.757 0.820 0.747
Po 0.409 0.308 0.144
Po 0.362 0.822 0.337
Po 0.956 0.070 0.955
P 0.218 0.358 0.915
P 0.217 0.782 0.917
P 0.451 0.868 0.973
P 0.952 0.281 0.976
P 0.713 0.358 0.915
P 0.713 0.782 0.917
P 0.950 0.858 0.978
P 0.452 0.271 0.971
Tl has 5 to 8 Po at 3.24–4.24 Å; P has 1 or 2 Po at 2.79–2.93 Å; P–P contacts of 2.19–2.20 Å; Po–Po contacts of 3.08–3.17 Å.
Volume 35.91 Å³/atom. Energy +0.5 meV/atom.
By those neighbours, the Tl polyhedra share corners, edges and faces with one another and form a three-dimensional network; the P polyhedra share corners with one another and form isolated groups. All the bonds between cations and anions together form isolated groups and a three-dimensional network.

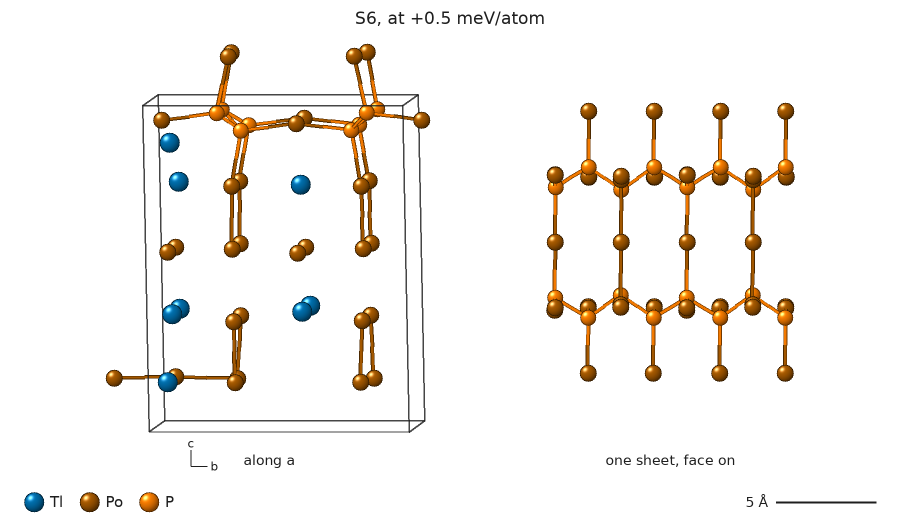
S6, at +0.5 meV/atom, seen along a (left) and as one sheet, face on (right), with its conventional cell outlined. The bonds of Tl are left out.

S7, with 40 atoms in the cell that was calculated:
P1; a 6.593, b 13.094, c 16.657, α 90.1, β 96.0, γ 90.3
Tl 0.303 0.432 0.143
Tl 0.494 0.430 0.742
Tl 0.894 0.907 0.354
Tl 0.024 0.931 0.873
Tl 0.392 0.430 0.370
Tl 0.396 0.954 0.355
Tl 0.591 0.931 0.158
Tl 0.488 0.930 0.739
Po 0.692 0.679 0.560
Po 0.188 0.429 0.552
Po 0.240 0.679 0.750
Po 0.087 0.170 0.154
Po 0.142 0.675 0.341
Po 0.287 0.431 0.939
Po 0.192 0.180 0.559
Po 0.693 0.929 0.552
Po 0.741 0.182 0.752
Po 0.593 0.668 0.158
Po 0.135 0.185 0.342
Po 0.091 0.931 0.158
Po 0.192 0.679 0.560
Po 0.689 0.429 0.554
Po 0.741 0.679 0.752
Po 0.588 0.195 0.158
Po 0.641 0.669 0.343
Po 0.794 0.429 0.942
Po 0.692 0.179 0.560
Po 0.191 0.929 0.549
Po 0.240 0.182 0.750
Po 0.091 0.691 0.153
Po 0.640 0.192 0.343
Po 0.544 0.930 0.961
P 0.280 0.645 0.920
P 0.788 0.217 0.921
P 0.550 0.142 0.982
P 0.551 0.720 0.982
P 0.787 0.643 0.921
P 0.281 0.216 0.920
P 0.048 0.129 0.977
P 0.048 0.732 0.977
Tl has 5 to 8 Po at 3.26–4.21 Å; P has 1 or 2 Po at 2.78–2.99 Å; P–P contacts of 2.19–2.20 Å; Po–Po contacts of 3.06–3.18 Å.
Volume 35.75 Å³/atom. Energy +0.7 meV/atom.
By those neighbours, the Tl polyhedra share corners, edges and faces with one another and form a three-dimensional network; the P polyhedra share corners with one another and form isolated groups. All the bonds between cations and anions together form isolated groups and a three-dimensional network.

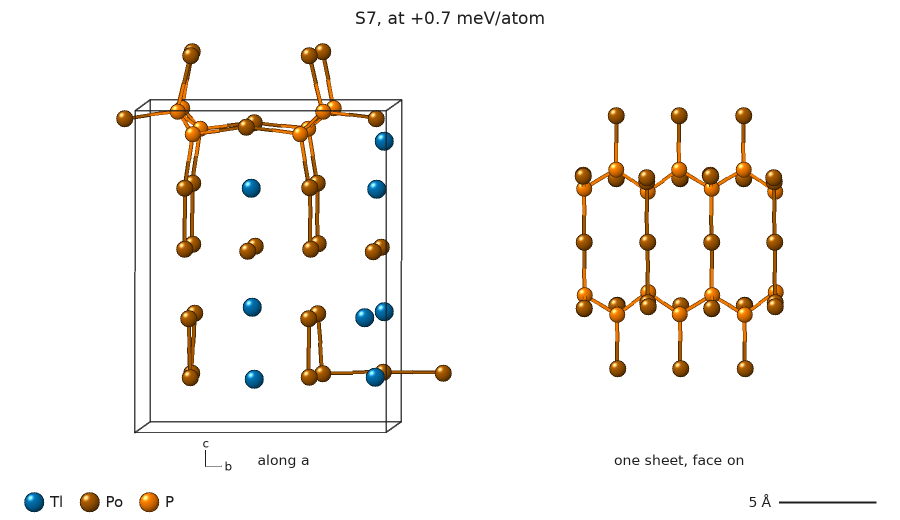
S7, at +0.7 meV/atom, seen along a (left) and as one sheet, face on (right), with its conventional cell outlined. The bonds of Tl are left out.

S8, with 40 atoms in the cell that was calculated:
P1; a 6.596, b 13.088, c 16.630, α 89.9, β 84.2, γ 89.9
Tl 0.117 0.570 0.154
Tl 0.520 0.572 0.746
Tl 0.100 0.091 0.360
Tl 0.980 0.069 0.878
Tl 0.607 0.574 0.368
Tl 0.598 0.054 0.361
Tl 0.400 0.071 0.164
Tl 0.512 0.072 0.745
Po 0.308 0.322 0.565
Po 0.813 0.572 0.555
Po 0.761 0.323 0.756
Po 0.903 0.832 0.159
Po 0.848 0.325 0.346
Po 0.721 0.569 0.948
Po 0.809 0.821 0.566
Po 0.305 0.072 0.558
Po 0.261 0.820 0.759
Po 0.399 0.335 0.162
Po 0.854 0.820 0.349
Po 0.900 0.071 0.163
Po 0.808 0.322 0.565
Po 0.315 0.572 0.555
Po 0.261 0.325 0.757
Po 0.403 0.807 0.165
Po 0.346 0.334 0.347
Po 0.214 0.569 0.949
Po 0.309 0.821 0.567
Po 0.807 0.072 0.555
Po 0.762 0.821 0.758
Po 0.900 0.310 0.157
Po 0.349 0.814 0.350
Po 0.459 0.069 0.967
P 0.723 0.357 0.926
P 0.217 0.784 0.927
P 0.455 0.858 0.989
P 0.454 0.280 0.987
P 0.216 0.356 0.926
P 0.724 0.783 0.927
P 0.955 0.871 0.984
P 0.955 0.269 0.982
Tl has 5 to 8 Po at 3.25–4.23 Å; P has 1 or 2 Po at 2.77–2.99 Å; P–P contacts of 2.19–2.20 Å; Po–Po contacts of 3.05–3.18 Å.
Volume 35.71 Å³/atom. Energy +0.8 meV/atom.
By those neighbours, the Tl polyhedra share corners, edges and faces with one another and form a three-dimensional network; the P polyhedra share corners with one another and form isolated groups. All the bonds between cations and anions together form isolated groups and a three-dimensional network.

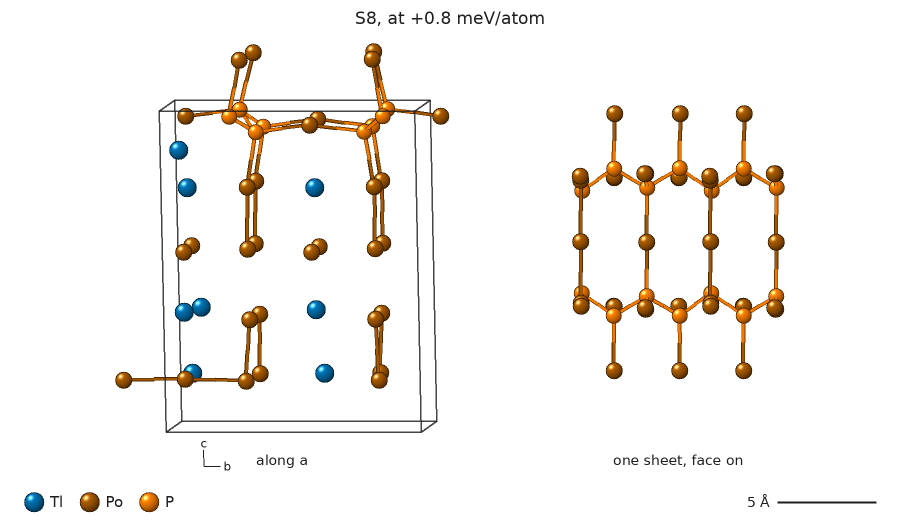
S8, at +0.8 meV/atom, seen along a (left) and as one sheet, face on (right), with its conventional cell outlined. The bonds of Tl are left out.

S9, with 40 atoms in the cell that was calculated:
P1; a 6.601, b 13.057, c 16.677, α 90.1, β 96.3, γ 90.3
Tl 0.127 0.433 0.633
Tl 0.516 0.433 0.261
Tl 0.602 0.946 0.653
Tl 0.477 0.931 0.132
Tl 0.668 0.421 0.739
Tl 0.100 0.916 0.649
Tl 0.904 0.929 0.848
Tl 0.013 0.933 0.266
Po 0.813 0.684 0.445
Po 0.819 0.434 0.455
Po 0.262 0.681 0.255
Po 0.906 0.193 0.851
Po 0.358 0.678 0.665
Po 0.710 0.433 0.065
Po 0.813 0.184 0.445
Po 0.809 0.934 0.454
Po 0.263 0.182 0.255
Po 0.904 0.666 0.850
Po 0.859 0.192 0.664
Po 0.404 0.930 0.849
Po 0.313 0.684 0.445
Po 0.320 0.434 0.454
Po 0.762 0.681 0.253
Po 0.408 0.171 0.856
Po 0.854 0.669 0.664
Po 0.215 0.433 0.065
Po 0.313 0.184 0.445
Po 0.311 0.934 0.458
Po 0.762 0.183 0.254
Po 0.406 0.692 0.855
Po 0.359 0.186 0.665
Po 0.955 0.932 0.044
P 0.219 0.645 0.085
P 0.220 0.219 0.085
P 0.451 0.132 0.028
P 0.950 0.720 0.023
P 0.713 0.645 0.085
P 0.714 0.219 0.085
P 0.949 0.143 0.023
P 0.451 0.732 0.028
Tl has 5 to 8 Po at 3.25–4.20 Å (uncounted ones from 4.25); P has 1 or 2 Po at 2.79–2.95 Å; P–P contacts of 2.19–2.20 Å; Po–Po contacts of 3.07–3.18 Å.
Volume 35.71 Å³/atom. Energy +1.0 meV/atom.
By those neighbours, the Tl polyhedra share corners, edges and faces with one another and form a three-dimensional network; the P polyhedra share corners with one another and form isolated groups. All the bonds between cations and anions together form isolated groups and a three-dimensional network.

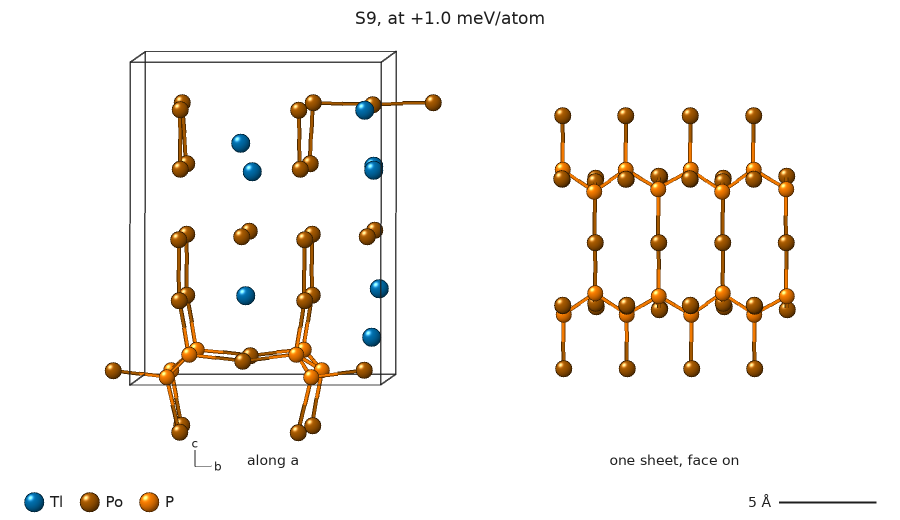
S9, at +1.0 meV/atom, seen along a (left) and as one sheet, face on (right), with its conventional cell outlined. The bonds of Tl are left out.

S10, with 40 atoms in the cell that was calculated:
P1; a 6.600, b 13.060, c 16.647, α 90.1, β 95.5, γ 90.1
Tl 0.079 0.427 0.730
Tl 0.507 0.431 0.255
Tl 0.604 0.917 0.646
Tl 0.476 0.930 0.126
Tl 0.573 0.431 0.627
Tl 0.103 0.945 0.644
Tl 0.905 0.929 0.842
Tl 0.009 0.931 0.260
Po 0.797 0.683 0.439
Po 0.798 0.432 0.450
Po 0.254 0.680 0.249
Po 0.908 0.192 0.844
Po 0.357 0.676 0.659
Po 0.710 0.432 0.059
Po 0.798 0.182 0.439
Po 0.802 0.932 0.449
Po 0.254 0.182 0.249
Po 0.909 0.666 0.844
Po 0.855 0.190 0.658
Po 0.405 0.930 0.843
Po 0.298 0.683 0.439
Po 0.296 0.432 0.449
Po 0.754 0.680 0.248
Po 0.409 0.170 0.850
Po 0.860 0.670 0.658
Po 0.215 0.432 0.058
Po 0.298 0.182 0.439
Po 0.304 0.932 0.451
Po 0.754 0.181 0.248
Po 0.410 0.691 0.849
Po 0.355 0.186 0.659
Po 0.956 0.931 0.038
P 0.220 0.644 0.078
P 0.220 0.218 0.079
P 0.453 0.131 0.022
P 0.952 0.719 0.017
P 0.714 0.644 0.079
P 0.714 0.218 0.079
P 0.951 0.142 0.017
P 0.453 0.731 0.022
Tl has 5 to 8 Po at 3.25–4.21 Å; P has 1 or 2 Po at 2.78–2.95 Å; P–P contacts of 2.19–2.20 Å; Po–Po contacts of 3.08–3.17 Å.
Volume 35.71 Å³/atom. Energy +1.1 meV/atom.
By those neighbours, the Tl polyhedra share corners, edges and faces with one another and form a three-dimensional network; the P polyhedra share corners with one another and form isolated groups. All the bonds between cations and anions together form isolated groups and a three-dimensional network.

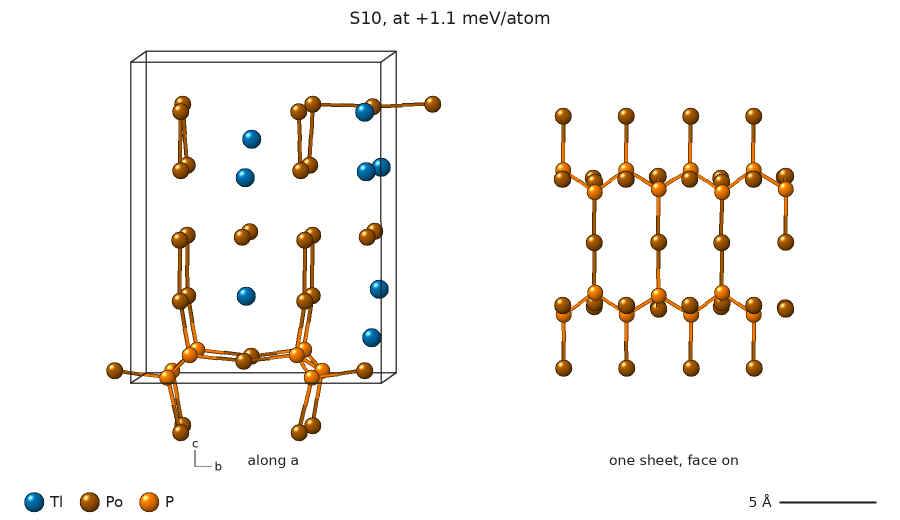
S10, at +1.1 meV/atom, seen along a (left) and as one sheet, face on (right), with its conventional cell outlined. The bonds of Tl are left out.

S11, with 40 atoms in the cell that was calculated:
P1; a 6.565, b 13.501, c 16.586, α 94.6, β 97.7, γ 102.1
Tl 0.090 0.619 0.638
Tl 0.176 0.019 0.949
Tl 0.447 0.133 0.642
Tl 0.257 0.113 0.158
Tl 0.075 0.557 0.840
Tl 0.480 0.592 0.263
Tl 0.599 0.063 0.838
Tl 0.748 0.093 0.271
Po 0.165 0.355 0.452
Po 0.777 0.605 0.458
Po 0.633 0.347 0.257
Po 0.878 0.792 0.853
Po 0.720 0.383 0.673
Po 0.749 0.564 0.059
Po 0.898 0.862 0.450
Po 0.540 0.110 0.448
Po 0.793 0.841 0.259
Po 0.747 0.327 0.850
Po 0.896 0.864 0.678
Po 0.041 0.085 0.755
Po 0.666 0.359 0.452
Po 0.280 0.612 0.455
Po 0.129 0.341 0.259
Po 0.385 0.805 0.851
Po 0.220 0.379 0.673
Po 0.246 0.563 0.051
Po 0.393 0.853 0.449
Po 0.045 0.107 0.461
Po 0.290 0.843 0.252
Po 0.243 0.317 0.849
Po 0.397 0.861 0.672
Po 0.744 0.066 0.052
P 0.612 0.356 0.087
P 0.877 0.763 0.026
P 0.687 0.855 0.085
P 0.804 0.270 0.023
P 0.115 0.357 0.086
P 0.377 0.767 0.023
P 0.186 0.855 0.084
P 0.304 0.267 0.026
Tl has 5 to 8 Po at 3.34–4.11 Å (uncounted ones from 4.15); P has 1 or 2 Po at 2.77–3.07 Å; P–P contacts of 2.19–2.20 Å; Po–Po contacts of 3.05–3.23 Å.
Volume 35.39 Å³/atom. Energy +1.1 meV/atom.
By those neighbours, the Tl polyhedra share corners, edges and faces with one another and form a three-dimensional network; the P polyhedra share corners with one another and form isolated groups. All the bonds between cations and anions together form isolated groups and a three-dimensional network.

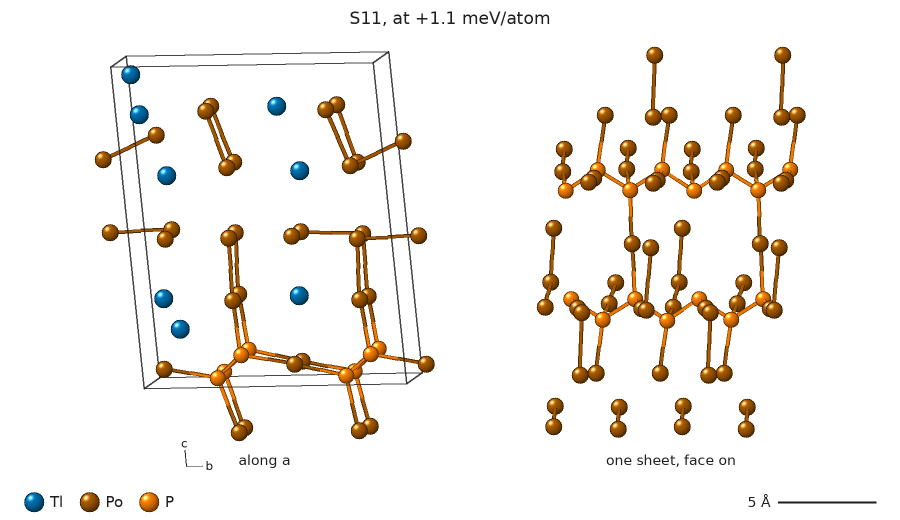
S11, at +1.1 meV/atom, seen along a (left) and as one sheet, face on (right), with its conventional cell outlined. The bonds of Tl are left out.

S12, with 40 atoms in the cell that was calculated:
P1; a 6.599, b 13.059, c 16.661, α 89.9, β 84.2, γ 89.9
Tl 0.169 0.562 0.271
Tl 0.503 0.571 0.747
Tl 0.102 0.085 0.356
Tl 0.971 0.071 0.874
Tl 0.623 0.570 0.374
Tl 0.601 0.052 0.355
Tl 0.400 0.068 0.158
Tl 0.506 0.070 0.741
Po 0.303 0.321 0.562
Po 0.809 0.571 0.553
Po 0.753 0.320 0.752
Po 0.898 0.830 0.151
Po 0.861 0.325 0.342
Po 0.706 0.572 0.941
Po 0.803 0.821 0.561
Po 0.303 0.071 0.552
Po 0.253 0.819 0.753
Po 0.400 0.331 0.157
Po 0.856 0.813 0.341
Po 0.901 0.069 0.158
Po 0.803 0.321 0.562
Po 0.308 0.571 0.551
Po 0.253 0.321 0.753
Po 0.397 0.805 0.157
Po 0.361 0.327 0.343
Po 0.198 0.572 0.942
Po 0.304 0.821 0.561
Po 0.804 0.071 0.549
Po 0.753 0.819 0.751
Po 0.902 0.309 0.151
Po 0.353 0.808 0.342
Po 0.448 0.071 0.962
P 0.711 0.358 0.922
P 0.204 0.784 0.922
P 0.441 0.859 0.984
P 0.442 0.283 0.984
P 0.204 0.358 0.922
P 0.711 0.784 0.922
P 0.942 0.871 0.978
P 0.944 0.270 0.979
Tl has 5 to 8 Po at 3.25–4.20 Å; P has 1 or 2 Po at 2.79–2.95 Å; P–P contacts of 2.19–2.20 Å; Po–Po contacts of 3.07–3.17 Å.
Volume 35.71 Å³/atom. Energy +1.4 meV/atom.
By those neighbours, the Tl polyhedra share corners, edges and faces with one another and form a three-dimensional network; the P polyhedra share corners with one another and form isolated groups. All the bonds between cations and anions together form isolated groups and a three-dimensional network.

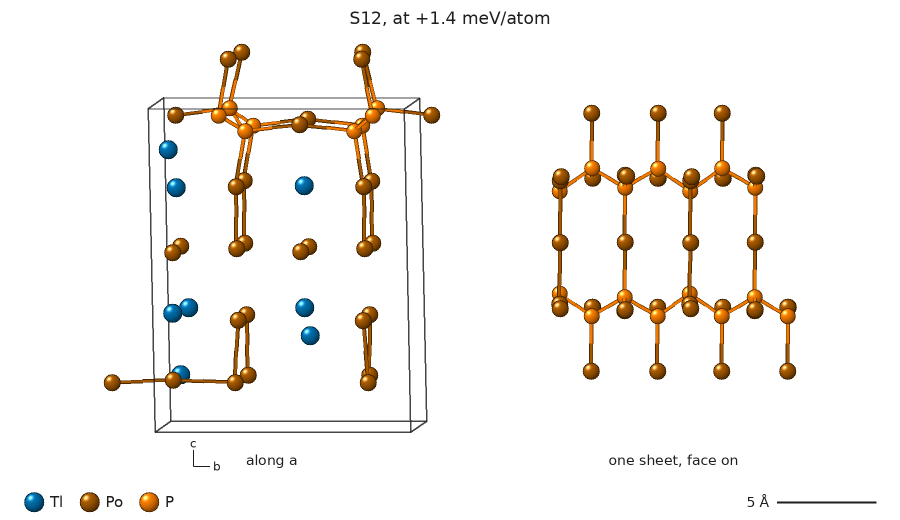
S12, at +1.4 meV/atom, seen along a (left) and as one sheet, face on (right), with its conventional cell outlined. The bonds of Tl are left out.

S13, with 40 atoms in the cell that was calculated:
P1; a 6.594, b 13.066, c 16.687, α 88.3, β 83.4, γ 89.6
Tl 0.637 0.554 0.147
Tl 0.508 0.567 0.743
Tl 0.103 0.068 0.348
Tl 0.031 0.089 0.859
Tl 0.601 0.572 0.369
Tl 0.598 0.080 0.353
Tl 0.416 0.052 0.143
Tl 0.509 0.066 0.733
Po 0.310 0.311 0.557
Po 0.809 0.562 0.549
Po 0.782 0.318 0.748
Po 0.874 0.817 0.169
Po 0.857 0.322 0.335
Po 0.812 0.569 0.948
Po 0.797 0.808 0.562
Po 0.302 0.061 0.548
Po 0.195 0.820 0.763
Po 0.421 0.316 0.152
Po 0.847 0.822 0.352
Po 0.909 0.058 0.156
Po 0.810 0.311 0.556
Po 0.307 0.562 0.552
Po 0.281 0.322 0.750
Po 0.373 0.794 0.168
Po 0.355 0.329 0.336
Po 0.308 0.568 0.957
Po 0.296 0.809 0.562
Po 0.806 0.061 0.544
Po 0.699 0.819 0.758
Po 0.924 0.299 0.147
Po 0.347 0.816 0.350
Po 0.533 0.067 0.947
P 0.768 0.354 0.915
P 0.106 0.855 0.925
P 0.337 0.772 0.985
P 0.499 0.272 0.976
P 0.263 0.355 0.917
P 0.605 0.851 0.922
P 0.840 0.773 0.984
P 0.001 0.266 0.972
Tl has 5 to 8 Po at 3.28–4.16 Å; P has 1 or 2 Po at 2.73–3.19 Å; P–P contacts of 2.19–2.20 Å; Po–Po contacts of 3.04–3.23 Å.
Volume 35.68 Å³/atom. Energy +2.3 meV/atom.
By those neighbours, the Tl polyhedra share corners, edges and faces with one another and form a three-dimensional network; the P polyhedra share corners with one another and form isolated groups. All the bonds between cations and anions together form isolated groups and a three-dimensional network.

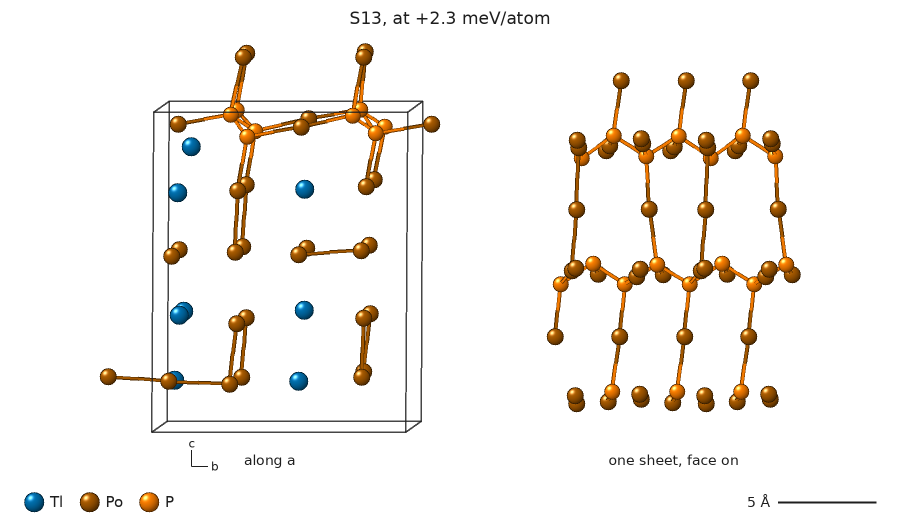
S13, at +2.3 meV/atom, seen along a (left) and as one sheet, face on (right), with its conventional cell outlined. The bonds of Tl are left out.

S14, with 40 atoms in the cell that was calculated:
P1; a 6.591, b 13.097, c 16.614, α 89.9, β 84.9, γ 89.8
Tl 0.101 0.568 0.356
Tl 0.497 0.568 0.737
Tl 0.577 0.069 0.355
Tl 0.477 0.068 0.871
Tl 0.602 0.568 0.359
Tl 0.551 0.568 0.131
Tl 0.896 0.067 0.157
Tl 0.005 0.069 0.737
Po 0.795 0.316 0.556
Po 0.800 0.569 0.544
Po 0.251 0.320 0.749
Po 0.889 0.802 0.156
Po 0.347 0.320 0.340
Po 0.713 0.569 0.935
Po 0.795 0.824 0.556
Po 0.796 0.070 0.550
Po 0.251 0.816 0.748
Po 0.890 0.332 0.156
Po 0.842 0.817 0.340
Po 0.393 0.068 0.159
Po 0.295 0.316 0.556
Po 0.298 0.569 0.543
Po 0.751 0.320 0.749
Po 0.390 0.829 0.151
Po 0.846 0.318 0.340
Po 0.217 0.569 0.941
Po 0.295 0.824 0.557
Po 0.297 0.070 0.548
Po 0.752 0.816 0.749
Po 0.391 0.306 0.152
Po 0.343 0.816 0.340
Po 0.955 0.069 0.959
P 0.217 0.355 0.918
P 0.219 0.782 0.918
P 0.452 0.869 0.975
P 0.951 0.279 0.979
P 0.711 0.354 0.917
P 0.712 0.783 0.917
P 0.951 0.857 0.980
P 0.452 0.267 0.974
Tl has 5 to 8 Po at 3.27–4.22 Å (uncounted ones from 4.01); P has 1 or 2 Po at 2.78–3.01 Å; P–P contacts of 2.19–2.20 Å; Po–Po contacts of 3.05–3.23 Å.
Volume 35.71 Å³/atom. Energy +2.4 meV/atom.
By those neighbours, the Tl polyhedra share corners, edges and faces with one another and form a three-dimensional network; the P polyhedra share corners with one another and form isolated groups. All the bonds between cations and anions together form isolated groups and a three-dimensional network.

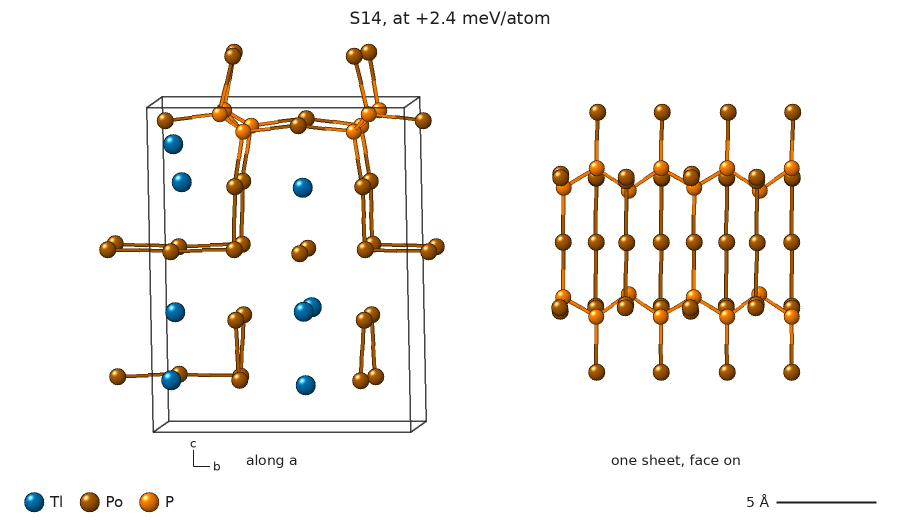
S14, at +2.4 meV/atom, seen along a (left) and as one sheet, face on (right), with its conventional cell outlined. The bonds of Tl are left out.

S15, with 40 atoms in the cell that was calculated:
P1; a 6.588, b 13.039, c 16.732, α 88.3, β 83.4, γ 89.8
Tl 0.528 0.589 0.350
Tl 0.428 0.574 0.733
Tl 0.543 0.088 0.348
Tl 0.889 0.070 0.865
Tl 0.024 0.584 0.352
Tl 0.836 0.577 0.115
Tl 0.135 0.078 0.156
Tl 0.432 0.074 0.728
Po 0.731 0.327 0.549
Po 0.231 0.579 0.543
Po 0.676 0.322 0.737
Po 0.830 0.849 0.146
Po 0.279 0.335 0.337
Po 0.626 0.560 0.925
Po 0.230 0.831 0.554
Po 0.736 0.079 0.535
Po 0.173 0.825 0.747
Po 0.325 0.337 0.153
Po 0.282 0.841 0.341
Po 0.320 0.586 0.165
Po 0.231 0.326 0.550
Po 0.730 0.580 0.547
Po 0.175 0.323 0.741
Po 0.328 0.820 0.159
Po 0.783 0.338 0.329
Po 0.118 0.562 0.925
Po 0.730 0.831 0.553
Po 0.238 0.079 0.537
Po 0.674 0.824 0.745
Po 0.827 0.308 0.142
Po 0.786 0.840 0.334
Po 0.352 0.067 0.963
P 0.629 0.350 0.909
P 0.121 0.782 0.914
P 0.355 0.854 0.976
P 0.357 0.280 0.977
P 0.123 0.351 0.910
P 0.627 0.783 0.914
P 0.857 0.868 0.969
P 0.859 0.267 0.971
Tl has 5 to 8 Po at 3.39–4.19 Å; P has 1 or 2 Po at 2.77–3.06 Å; P–P contacts of 2.19 Å; Po–Po contacts of 3.05–3.21 Å.
Volume 35.68 Å³/atom. Energy +3.1 meV/atom.
By those neighbours, the Tl polyhedra share corners, edges and faces with one another and form a three-dimensional network; the P polyhedra share corners with one another and form isolated groups. All the bonds between cations and anions together form isolated groups and a three-dimensional network.

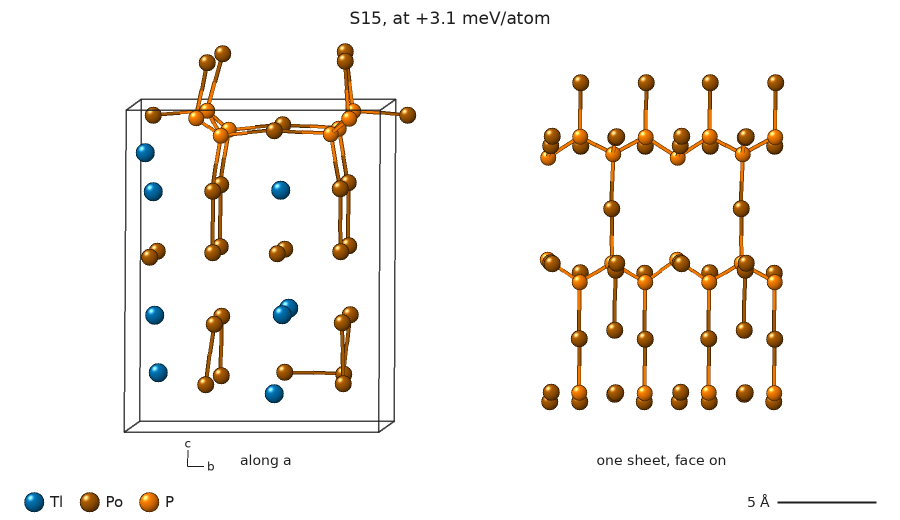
S15, at +3.1 meV/atom, seen along a (left) and as one sheet, face on (right), with its conventional cell outlined. The bonds of Tl are left out.

S16, with 40 atoms in the cell that was calculated:
P1; a 6.615, b 13.114, c 16.648, α 89.9, β 84.5, γ 89.8
Tl 0.607 0.571 0.350
Tl 0.511 0.570 0.737
Tl 0.110 0.082 0.346
Tl 0.981 0.069 0.867
Tl 0.013 0.571 0.730
Tl 0.609 0.060 0.344
Tl 0.409 0.069 0.147
Tl 0.515 0.070 0.730
Po 0.308 0.320 0.551
Po 0.811 0.571 0.538
Po 0.762 0.319 0.742
Po 0.908 0.831 0.146
Po 0.861 0.322 0.333
Po 0.716 0.571 0.933
Po 0.807 0.823 0.551
Po 0.309 0.072 0.543
Po 0.260 0.821 0.743
Po 0.408 0.328 0.149
Po 0.863 0.819 0.334
Po 0.910 0.069 0.148
Po 0.808 0.320 0.550
Po 0.312 0.571 0.538
Po 0.262 0.319 0.742
Po 0.408 0.811 0.150
Po 0.362 0.326 0.333
Po 0.211 0.570 0.933
Po 0.307 0.823 0.552
Po 0.810 0.071 0.541
Po 0.760 0.821 0.742
Po 0.909 0.308 0.145
Po 0.360 0.815 0.334
Po 0.460 0.070 0.952
P 0.723 0.357 0.913
P 0.215 0.783 0.914
P 0.453 0.859 0.975
P 0.456 0.281 0.974
P 0.217 0.356 0.913
P 0.721 0.784 0.914
P 0.954 0.869 0.970
P 0.956 0.270 0.970
Tl has 5 to 8 Po at 3.23–4.22 Å; P has 1 or 2 Po at 2.79–2.97 Å; P–P contacts of 2.19–2.20 Å; Po–Po contacts of 3.04–3.18 Å.
Volume 35.94 Å³/atom. Energy +3.2 meV/atom.
By those neighbours, the Tl polyhedra share corners, edges and faces with one another and form a three-dimensional network; the P polyhedra share corners with one another and form isolated groups. All the bonds between cations and anions together form isolated groups and a three-dimensional network.

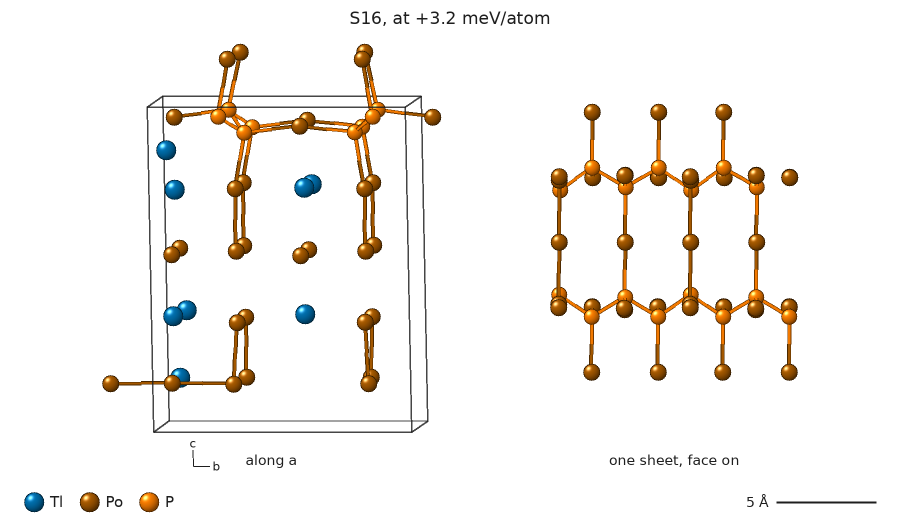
S16, at +3.2 meV/atom, seen along a (left) and as one sheet, face on (right), with its conventional cell outlined. The bonds of Tl are left out.

S17, with 40 atoms in the cell that was calculated:
P1; a 6.570, b 13.507, c 16.552, α 93.7, β 99.1, γ 101.9
Tl 0.537 0.556 0.854
Tl 0.207 0.028 0.962
Tl 0.419 0.122 0.624
Tl 0.167 0.084 0.237
Tl 0.533 0.616 0.634
Tl 0.508 0.589 0.257
Tl 0.600 0.064 0.833
Tl 0.041 0.610 0.683
Po 0.178 0.356 0.440
Po 0.802 0.605 0.465
Po 0.635 0.338 0.247
Po 0.883 0.800 0.850
Po 0.705 0.371 0.661
Po 0.766 0.562 0.055
Po 0.910 0.861 0.443
Po 0.548 0.108 0.430
Po 0.800 0.844 0.249
Po 0.756 0.331 0.844
Po 0.888 0.870 0.672
Po 0.046 0.088 0.752
Po 0.675 0.347 0.440
Po 0.288 0.606 0.445
Po 0.139 0.346 0.251
Po 0.383 0.803 0.848
Po 0.207 0.376 0.658
Po 0.260 0.559 0.043
Po 0.405 0.850 0.443
Po 0.048 0.099 0.439
Po 0.295 0.832 0.248
Po 0.248 0.314 0.846
Po 0.381 0.855 0.665
Po 0.770 0.067 0.045
P 0.628 0.354 0.077
P 0.892 0.765 0.021
P 0.705 0.859 0.077
P 0.819 0.269 0.013
P 0.132 0.356 0.075
P 0.392 0.767 0.018
P 0.204 0.855 0.079
P 0.318 0.268 0.014
Tl has 5 to 8 Po at 3.26–4.08 Å; P has 1 or 2 Po at 2.78–2.96 Å; P–P contacts of 2.18–2.21 Å; Po–Po contacts of 3.05–3.18 Å.
Volume 35.31 Å³/atom. Energy +3.7 meV/atom.
By those neighbours, the Tl polyhedra share corners, edges and faces with one another and form a three-dimensional network; the P polyhedra share corners with one another and form isolated groups. All the bonds between cations and anions together form isolated groups and a three-dimensional network.

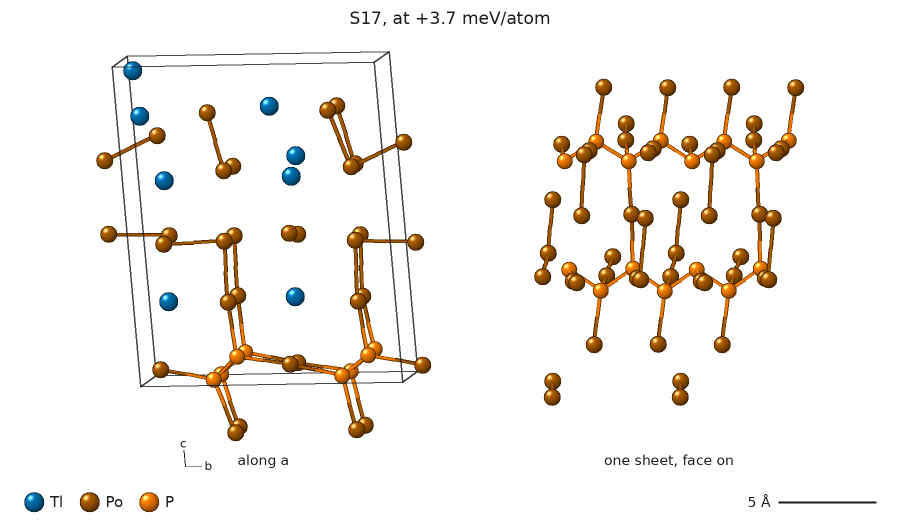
S17, at +3.7 meV/atom, seen along a (left) and as one sheet, face on (right), with its conventional cell outlined. The bonds of Tl are left out.

S18, with 40 atoms in the cell that was calculated:
P1; a 6.573, b 13.540, c 16.800, α 92.1, β 100.1, γ 103.2
Tl 0.546 0.565 0.856
Tl 0.939 0.588 0.265
Tl 0.456 0.117 0.644
Tl 0.258 0.041 0.976
Tl 0.557 0.616 0.644
Tl 0.434 0.583 0.260
Tl 0.641 0.069 0.855
Tl 0.709 0.086 0.261
Po 0.144 0.348 0.442
Po 0.776 0.604 0.459
Po 0.557 0.331 0.240
Po 0.910 0.808 0.867
Po 0.693 0.374 0.647
Po 0.832 0.543 0.044
Po 0.900 0.854 0.455
Po 0.531 0.100 0.448
Po 0.821 0.837 0.266
Po 0.719 0.337 0.824
Po 0.893 0.866 0.685
Po 0.043 0.089 0.753
Po 0.648 0.360 0.440
Po 0.276 0.607 0.456
Po 0.061 0.332 0.245
Po 0.406 0.807 0.861
Po 0.195 0.378 0.649
Po 0.328 0.544 0.039
Po 0.403 0.860 0.454
Po 0.039 0.111 0.454
Po 0.316 0.839 0.256
Po 0.209 0.324 0.822
Po 0.385 0.850 0.681
Po 0.841 0.054 0.068
P 0.460 0.264 0.077
P 0.938 0.763 0.033
P 0.753 0.850 0.092
P 0.714 0.335 0.015
P 0.964 0.269 0.079
P 0.435 0.764 0.032
P 0.256 0.855 0.089
P 0.217 0.335 0.014
Tl has 5 to 7 Po at 3.36–4.08 Å (uncounted ones from 4.07); P has 1 or 2 Po at 2.75–3.22 Å; P–P contacts of 2.18–2.20 Å; Po–Po contacts of 3.02–3.22 Å.
Volume 35.71 Å³/atom. Energy +4.2 meV/atom.
By those neighbours, the Tl polyhedra share corners, edges and faces with one another and form a three-dimensional network; the P polyhedra share corners with one another and form isolated groups. All the bonds between cations and anions together form isolated groups and a three-dimensional network.

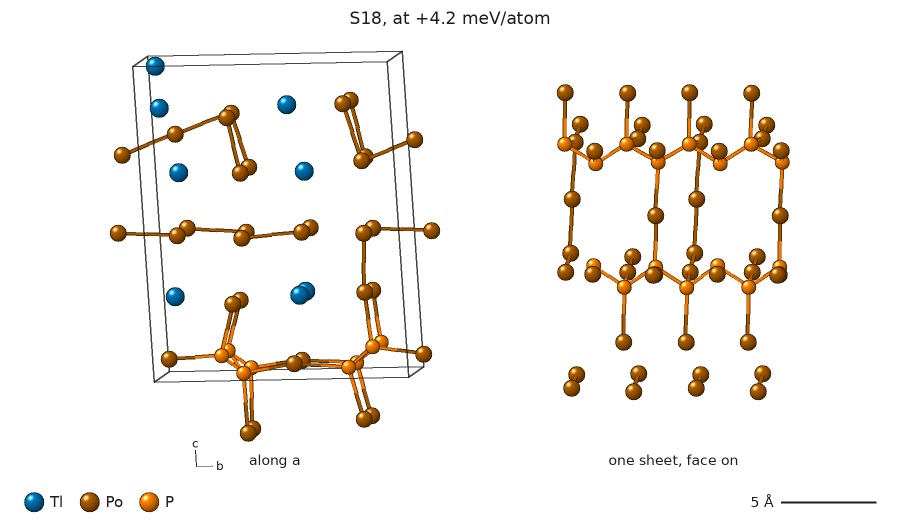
S18, at +4.2 meV/atom, seen along a (left) and as one sheet, face on (right), with its conventional cell outlined. The bonds of Tl are left out.

S19, with 40 atoms in the cell that was calculated:
P1; a 6.575, b 13.558, c 16.776, α 92.4, β 100.3, γ 103.2
Tl 0.547 0.622 0.643
Tl 0.240 0.042 0.968
Tl 0.440 0.117 0.640
Tl 0.174 0.088 0.251
Tl 0.003 0.566 0.846
Tl 0.427 0.592 0.260
Tl 0.627 0.063 0.849
Tl 0.676 0.093 0.256
Po 0.131 0.361 0.434
Po 0.761 0.610 0.456
Po 0.538 0.338 0.233
Po 0.886 0.812 0.861
Po 0.667 0.374 0.641
Po 0.804 0.543 0.034
Po 0.893 0.866 0.450
Po 0.528 0.113 0.445
Po 0.807 0.841 0.261
Po 0.682 0.326 0.817
Po 0.878 0.873 0.680
Po 0.026 0.097 0.747
Po 0.637 0.372 0.435
Po 0.264 0.619 0.451
Po 0.040 0.337 0.239
Po 0.384 0.806 0.855
Po 0.173 0.388 0.643
Po 0.306 0.544 0.036
Po 0.390 0.860 0.449
Po 0.029 0.117 0.447
Po 0.301 0.840 0.250
Po 0.189 0.334 0.815
Po 0.366 0.854 0.675
Po 0.818 0.054 0.061
P 0.688 0.335 0.007
P 0.914 0.763 0.027
P 0.730 0.850 0.086
P 0.939 0.271 0.072
P 0.193 0.336 0.007
P 0.412 0.764 0.026
P 0.232 0.856 0.082
P 0.436 0.265 0.071
Tl has 5 to 7 Po at 3.34–4.03 Å; P has 1 or 2 Po at 2.74–3.22 Å; P–P contacts of 2.18–2.20 Å; Po–Po contacts of 3.00–3.22 Å.
Volume 35.69 Å³/atom. Energy +4.2 meV/atom.
By those neighbours, the Tl polyhedra share corners, edges and faces with one another and form a three-dimensional network; the P polyhedra share corners with one another and form isolated groups. All the bonds between cations and anions together form isolated groups and a three-dimensional network.

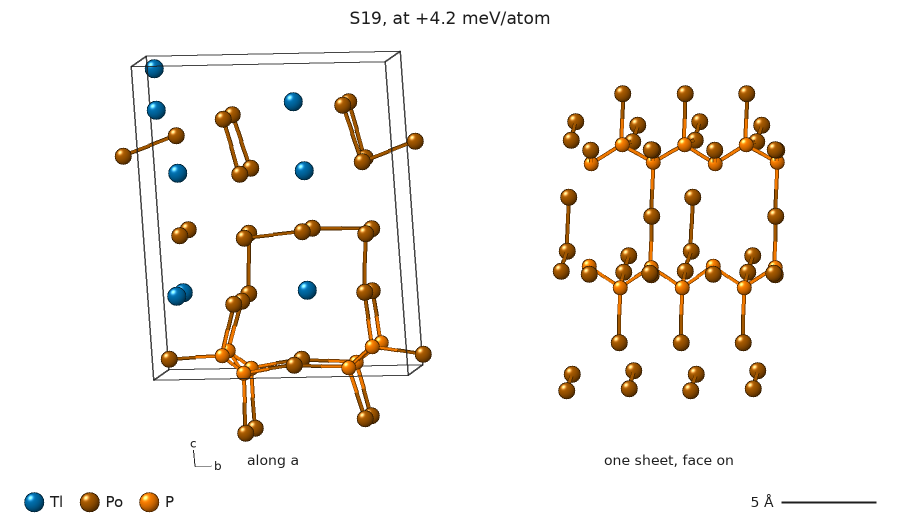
S19, at +4.2 meV/atom, seen along a (left) and as one sheet, face on (right), with its conventional cell outlined. The bonds of Tl are left out.

S20, with 40 atoms in the cell that was calculated:
P1; a 6.565, b 13.109, c 16.543, α 89.9, β 84.6, γ 89.8
Tl 0.166 0.572 0.952
Tl 0.411 0.571 0.244
Tl 0.295 0.071 0.648
Tl 0.420 0.071 0.127
Tl 0.547 0.572 0.641
Tl 0.797 0.071 0.646
Tl 0.993 0.072 0.844
Tl 0.898 0.071 0.259
Po 0.103 0.324 0.435
Po 0.105 0.571 0.430
Po 0.647 0.322 0.245
Po 0.991 0.814 0.852
Po 0.542 0.316 0.657
Po 0.038 0.572 0.675
Po 0.102 0.818 0.435
Po 0.099 0.071 0.448
Po 0.645 0.822 0.245
Po 0.993 0.331 0.853
Po 0.042 0.809 0.660
Po 0.493 0.072 0.845
Po 0.602 0.320 0.437
Po 0.602 0.571 0.440
Po 0.149 0.328 0.237
Po 0.491 0.833 0.854
Po 0.041 0.335 0.660
Po 0.691 0.570 0.054
Po 0.602 0.822 0.436
Po 0.598 0.071 0.450
Po 0.147 0.816 0.238
Po 0.494 0.310 0.853
Po 0.541 0.827 0.657
Po 0.944 0.071 0.041
P 0.683 0.362 0.075
P 0.682 0.779 0.074
P 0.444 0.870 0.025
P 0.954 0.281 0.021
P 0.192 0.373 0.071
P 0.190 0.769 0.071
P 0.951 0.861 0.021
P 0.446 0.272 0.025
Tl has 4 to 7 Po at 3.24–4.17 Å; P has 1 or 2 Po at 2.74–2.87 Å; P–P contacts of 2.18–2.20 Å; Po–Po contacts of 3.11–3.24 Å.
Volume 35.43 Å³/atom. Energy +4.4 meV/atom.
By those neighbours, the Tl polyhedra share corners, edges and faces with one another and form a three-dimensional network; the P polyhedra share corners with one another and form isolated groups. All the bonds between cations and anions together form isolated groups and a three-dimensional network.

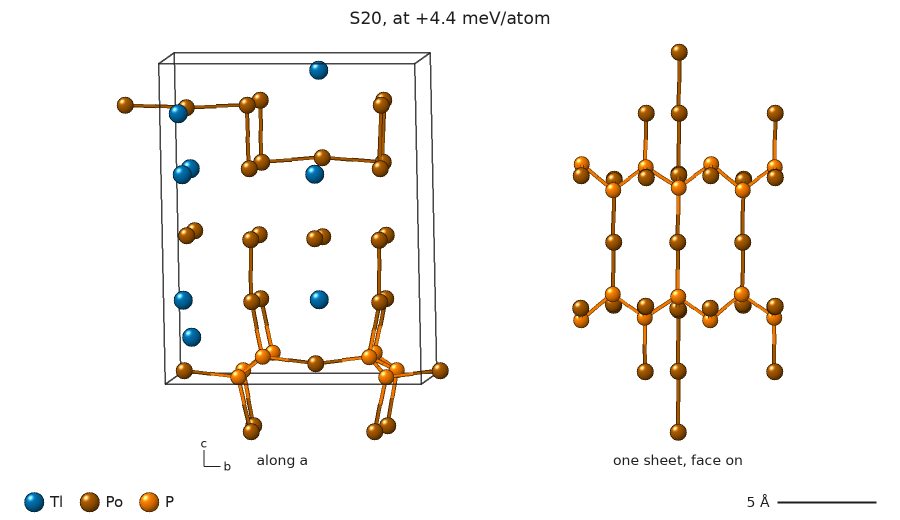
S20, at +4.4 meV/atom, seen along a (left) and as one sheet, face on (right), with its conventional cell outlined. The bonds of Tl are left out.

S21, with 40 atoms in the cell that was calculated:
P1; a 6.591, b 13.084, c 16.709, α 90.2, β 96.4, γ 90.2
Tl 0.721 0.429 0.644
Tl 0.117 0.429 0.262
Tl 0.951 0.929 0.646
Tl 0.090 0.930 0.133
Tl 0.224 0.427 0.639
Tl 0.206 0.428 0.862
Tl 0.282 0.928 0.857
Tl 0.630 0.929 0.255
Po 0.424 0.684 0.443
Po 0.426 0.429 0.458
Po 0.874 0.677 0.255
Po 0.503 0.185 0.852
Po 0.961 0.670 0.667
Po 0.320 0.427 0.064
Po 0.424 0.174 0.443
Po 0.423 0.929 0.434
Po 0.873 0.181 0.255
Po 0.505 0.672 0.853
Po 0.457 0.171 0.665
Po 0.459 0.928 0.674
Po 0.924 0.682 0.444
Po 0.924 0.429 0.458
Po 0.373 0.676 0.252
Po 0.005 0.171 0.858
Po 0.461 0.687 0.666
Po 0.824 0.427 0.063
Po 0.923 0.176 0.444
Po 0.927 0.929 0.447
Po 0.373 0.182 0.252
Po 0.006 0.687 0.859
Po 0.958 0.188 0.667
Po 0.565 0.927 0.040
P 0.830 0.641 0.084
P 0.830 0.215 0.083
P 0.059 0.127 0.026
P 0.560 0.717 0.022
P 0.324 0.642 0.084
P 0.323 0.214 0.083
P 0.559 0.138 0.022
P 0.060 0.729 0.027
Tl has 5 to 8 Po at 3.32–4.21 Å; P has 1 or 2 Po at 2.77–2.88 Å; P–P contacts of 2.19–2.20 Å; Po–Po contacts of 3.11–3.23 Å.
Volume 35.80 Å³/atom. Energy +4.5 meV/atom.

The lowest state's formation energy from the elements is -0.046 eV per atom. It lies at +46.5 meV/atom against the lowest mixture of the competing phases that were tried. At 0 K in this potential, TlPPo3 is unstable against decomposition into P, Po and TlPo. In this potential, at 100, 200, 300 and 450 K TlPPo3 is unstable, and would split into P, Po and TlPo; at 600, 750 and 900 K it is unstable, and would split into Po, TlP15 and TlPo.
